# The orderings of ScTl8FeBr12Cl2 on framework F2

The nominal charges in ScTl8FeBr12Cl2 are Sc +3, Tl +1, Fe +3, Br -1 and Cl -1. This lists ways in which its elements can be arranged on one framework, each relaxed, atoms and cell together. These energies come from a learned interatomic potential, not from DFT, and are for static structures at zero pressure.

Framework F2 was taken from state S4. In its cell of 48 atoms, Cl and Br share sites and Sc and Fe share sites, which gives 122850 arrangements. With the shared sites taken as alike it has space group C2/c, and 8 symmetry operations map the cell on itself. 1570 distinct ones were relaxed. A lattice cluster expansion proposed most of them, by importance sampling, but every energy is the potential's own.

The mean cell, in Å and degrees: a 9.216, b 11.942, c 14.441, α 70.6, β 89.9, γ 89.8
Its other atoms, in fractional coordinates:
Tl 0.253 0.253 0.749
Tl 0.246 0.752 0.750
Tl 0.767 0.499 0.751
Tl 0.233 0.501 0.249
Tl 0.893 0.844 0.472
Tl 0.106 0.845 0.976
Tl 0.107 0.156 0.528
Tl 0.894 0.155 0.025
Tl 0.748 0.747 0.251
Tl 0.753 0.247 0.250
Tl 0.266 0.006 0.249
Tl 0.733 0.995 0.751
Tl 0.395 0.346 0.973
Tl 0.606 0.344 0.476
Tl 0.606 0.653 0.027
Tl 0.394 0.657 0.525
The shared sites:
1 0.067 0.397 0.879
2 0.433 0.894 0.879
3 0.933 0.603 0.121
4 0.567 0.106 0.121
5 0.000 0.500 0.000
6 0.500 0.000 0.000
7 0.999 0.500 0.500
8 0.500 0.000 0.500
9 0.085 0.684 0.359
10 0.913 0.683 0.860
11 0.744 0.410 0.010
12 0.758 0.909 0.011
13 0.258 0.590 0.990
14 0.242 0.091 0.990
15 0.914 0.316 0.641
16 0.088 0.316 0.141
17 0.075 0.000 0.752
18 0.925 0.999 0.248
19 0.565 0.897 0.377
20 0.934 0.396 0.378
21 0.590 0.184 0.857
22 0.415 0.185 0.360
23 0.239 0.912 0.508
24 0.260 0.412 0.508
25 0.761 0.088 0.492
26 0.741 0.588 0.491
27 0.434 0.103 0.622
28 0.065 0.605 0.622
29 0.411 0.817 0.142
30 0.585 0.814 0.640
31 0.574 0.499 0.251
32 0.425 0.501 0.749

Each line gives the elements on the shared sites in that order, the space group before relaxing if it isn't P1, the number of arrangements that symmetry makes the same as this one, the relaxed volume in Å³/atom, and the energy in meV per atom above the lowest state of ScTl8FeBr12Cl2 that the search found. These are the 100 lowest of the 1570, in no order.

Br Br Cl Br Sc Fe Sc Fe Br Br Cl Br Br Br Br Br Br Br Br Cl Br Br Br Br Br Cl Br Br Br Br Br Br, ×4, 31.12, +1.7
Cl Br Cl Br Sc Fe Fe Sc Br Br Cl Br Br Br Br Br Br Br Br Br Br Br Br Br Br Br Cl Br Br Br Br Br, ×8, 31.09, +1.1
Br Br Br Br Fe Fe Sc Sc Br Br Br Br Br Br Br Br Br Br Br Br Br Br Br Cl Cl Cl Br Cl Br Br Br Br, ×8, 31.14, +2.4
Cl Br Br Cl Sc Sc Fe Fe Br Br Br Cl Cl Br Br Br Br Br Br Br Br Br Br Br Br Br Br Br Br Br Br Br, P21, ×4, 31.12, +1.7
Cl Br Cl Br Sc Fe Sc Fe Br Br Br Br Br Br Br Br Br Br Br Br Br Br Br Br Br Cl Br Cl Br Br Br Br, ×8, 31.10, +1.3
Br Cl Br Cl Sc Sc Fe Fe Br Br Br Br Cl Cl Br Br Br Br Br Br Br Br Br Br Br Br Br Br Br Br Br Br, ×8, 31.11, +1.8
Br Br Br Br Fe Sc Sc Fe Br Br Br Br Br Br Br Br Br Br Br Cl Br Br Br Br Br Cl Cl Cl Br Br Br Br, ×8, 31.09, +2.5
Br Cl Br Br Fe Sc Fe Sc Br Br Br Br Br Cl Br Br Br Br Cl Br Br Br Br Br Br Br Br Cl Br Br Br Br, ×8, 31.11, +2.5
Br Cl Cl Cl Fe Sc Sc Fe Br Br Br Br Br Br Br Br Br Br Br Cl Br Br Br Br Br Br Br Br Br Br Br Br, ×8, 31.11, +2.0
Cl Br Br Cl Fe Sc Fe Sc Br Br Br Br Br Br Br Br Br Br Cl Br Br Br Br Br Br Br Cl Br Br Br Br Br, ×8, 31.11, +2.2
Br Cl Br Cl Fe Sc Sc Fe Cl Br Br Br Br Br Br Br Br Br Br Cl Br Br Br Br Br Br Br Br Br Br Br Br, ×8, 31.17, +2.1
Cl Cl Br Cl Fe Sc Fe Sc Br Br Br Br Br Br Br Br Br Br Br Br Br Br Cl Br Br Br Br Br Br Br Br Br, ×8, 31.10, +2.5
Br Br Cl Cl Sc Sc Fe Fe Br Br Cl Cl Br Br Br Br Br Br Br Br Br Br Br Br Br Br Br Br Br Br Br Br, Pc, ×4, 31.11, +1.6
Br Br Cl Br Sc Fe Sc Fe Br Br Cl Br Cl Br Br Br Br Br Br Br Br Br Br Br Br Cl Br Br Br Br Br Br, ×8, 31.12, +2.3
Br Cl Br Br Fe Sc Fe Sc Br Br Br Br Br Br Br Br Br Br Cl Br Cl Br Br Br Br Br Cl Br Br Br Br Br, ×8, 31.19, +2.3
Br Br Cl Br Sc Sc Fe Fe Br Br Cl Cl Cl Br Br Br Br Br Br Br Br Br Br Br Br Br Br Br Br Br Br Br, ×8, 31.12, +2.5
Cl Br Br Br Sc Fe Fe Sc Br Br Br Br Br Br Br Br Br Br Br Br Br Br Cl Br Cl Br Cl Br Br Br Br Br, ×8, 31.11, +1.8
Cl Br Cl Cl Sc Sc Fe Fe Br Br Br Br Br Br Br Br Br Br Br Br Br Br Br Br Br Br Cl Br Br Br Br Br, ×8, 31.10, +2.1
Br Br Br Br Fe Fe Sc Sc Cl Br Br Br Br Br Br Br Br Br Cl Br Br Br Br Br Br Br Cl Cl Br Br Br Br, ×8, 31.17, +2.3
Cl Br Cl Cl Sc Sc Fe Fe Br Br Br Br Br Br Br Br Br Br Br Cl Br Br Br Br Br Br Br Br Br Br Br Br, ×8, 31.11, +2.2
Br Cl Cl Br Sc Fe Fe Sc Br Br Cl Br Br Br Br Br Br Br Cl Br Br Br Br Br Br Br Br Br Br Br Br Br, ×8, 31.12, +2.5
Br Br Br Br Fe Sc Sc Fe Br Br Br Br Br Cl Br Br Br Br Br Cl Br Br Br Br Br Cl Br Cl Br Br Br Br, ×8, 31.09, +1.7
Br Br Br Cl Fe Sc Sc Fe Br Br Br Br Br Br Br Br Br Br Br Cl Br Br Br Br Br Cl Br Cl Br Br Br Br, ×8, 31.07, +1.1
Br Cl Br Cl Fe Sc Sc Fe Br Br Br Cl Br Cl Br Br Br Br Br Br Br Br Br Br Br Br Br Br Br Br Br Br, P-1, ×4, 31.08, +1.7
Br Br Cl Br Sc Fe Sc Fe Br Br Br Br Br Br Br Br Br Br Cl Cl Br Br Br Br Br Br Br Cl Br Br Br Br, ×8, 31.09, +2.1
Br Br Br Br Fe Fe Sc Sc Br Br Br Br Br Br Br Br Br Br Cl Br Br Br Br Cl Br Cl Cl Br Br Br Br Br, P-1, ×4, 31.10, +1.9
Cl Br Br Br Sc Fe Fe Sc Br Br Br Br Cl Br Br Br Br Br Br Br Br Br Cl Br Br Br Cl Br Br Br Br Br, P-1, ×4, 31.12, +1.7
Br Br Br Br Fe Sc Fe Sc Br Br Br Br Br Cl Br Br Br Br Cl Br Br Br Cl Br Cl Br Br Br Br Br Br Br, ×8, 31.12, +2.4
Cl Br Br Br Sc Fe Fe Sc Br Br Cl Br Br Br Br Br Br Br Cl Br Br Br Br Br Br Br Cl Br Br Br Br Br, ×8, 31.09, +1.2
Br Cl Cl Br Sc Sc Fe Fe Br Br Br Cl Br Cl Br Br Br Br Br Br Br Br Br Br Br Br Br Br Br Br Br Br, ×8, 31.09, +1.7
Cl Br Cl Br Sc Fe Fe Sc Br Br Br Br Br Br Br Br Br Br Cl Br Br Br Br Br Br Br Cl Br Br Br Br Br, P-1, ×2, 31.08, +0.6
Br Cl Br Br Fe Sc Sc Fe Br Br Br Br Br Br Br Br Br Br Br Cl Br Br Cl Br Br Br Br Cl Br Br Br Br, ×8, 31.08, +2.5
Br Br Br Cl Fe Sc Sc Fe Cl Br Br Br Br Br Br Br Br Br Br Cl Br Br Br Br Br Br Br Cl Br Br Br Br, ×8, 31.17, +2.2
Br Br Cl Br Sc Fe Fe Sc Br Br Br Br Cl Br Br Br Br Br Cl Br Br Br Cl Br Br Br Br Br Br Br Br Br, P-1, ×4, 31.10, +1.8
Br Br Cl Br Sc Fe Sc Fe Br Br Br Br Br Br Br Br Br Br Br Br Br Br Br Cl Br Br Cl Cl Br Br Br Br, ×8, 31.09, +2.3
Br Br Br Br Sc Fe Fe Sc Br Br Cl Br Cl Br Br Br Br Br Cl Br Br Br Br Br Cl Br Br Br Br Br Br Br, ×8, 31.14, +2.4
Cl Cl Cl Br Sc Fe Sc Fe Br Br Cl Br Br Br Br Br Br Br Br Br Br Br Br Br Br Br Br Br Br Br Br Br, ×8, 31.09, +2.4
Br Cl Br Br Fe Sc Sc Fe Br Br Br Cl Br Br Br Br Br Br Br Br Br Br Br Cl Br Br Br Cl Br Br Br Br, ×8, 31.11, +1.7
Cl Cl Br Br Fe Sc Sc Fe Br Br Br Br Br Br Br Br Br Br Br Cl Br Br Br Br Br Br Br Cl Br Br Br Br, ×8, 31.10, +2.1
Br Br Br Br Fe Sc Fe Sc Br Br Br Br Br Cl Br Br Br Br Cl Cl Br Br Br Br Br Br Cl Br Br Br Br Br, ×8, 31.08, +2.4
Br Br Br Cl Fe Sc Sc Fe Br Br Br Cl Br Br Br Br Br Br Br Cl Br Br Br Br Br Br Br Cl Br Br Br Br, ×8, 31.09, +1.1
Br Br Br Br Fe Fe Sc Sc Br Br Br Br Br Br Br Br Br Br Cl Cl Br Br Cl Br Br Br Cl Br Br Br Br Br, ×8, 31.08, +1.0
Br Br Br Cl Fe Sc Fe Sc Br Br Br Br Br Br Br Br Br Br Cl Cl Br Br Br Br Cl Br Br Br Br Br Br Br, ×8, 31.11, +2.6
Br Br Cl Cl Sc Sc Fe Fe Br Br Br Br Br Cl Br Br Br Br Br Br Br Br Br Br Br Br Cl Br Br Br Br Br, ×8, 31.10, +2.5
Cl Br Cl Br Sc Fe Sc Fe Br Br Br Br Br Br Br Br Br Br Br Br Br Br Br Cl Br Cl Br Br Br Br Br Br, P-1, ×4, 31.10, +1.8
Br Cl Br Br Fe Sc Fe Sc Br Br Br Br Br Br Br Br Br Br Br Br Br Br Cl Br Cl Br Cl Br Br Br Br Br, ×8, 31.09, +1.9
Cl Br Br Br Sc Fe Sc Fe Br Br Cl Br Br Br Br Br Br Br Br Br Br Br Br Br Br Cl Br Cl Br Br Br Br, ×4, 31.12, +2.0
Br Cl Br Br Fe Sc Fe Sc Br Br Br Cl Br Br Br Br Br Br Cl Br Br Br Cl Br Br Br Br Br Br Br Br Br, ×4, 31.10, +1.6
Cl Cl Cl Br Sc Sc Fe Fe Br Br Br Br Br Br Br Cl Br Br Br Br Br Br Br Br Br Br Br Br Br Br Br Br, ×8, 31.17, +2.3
Cl Br Br Br Sc Fe Fe Sc Br Br Cl Br Cl Br Br Br Br Br Br Br Br Br Cl Br Br Br Br Br Br Br Br Br, ×8, 31.12, +2.4
Cl Br Cl Br Sc Fe Sc Fe Br Br Br Br Br Br Br Br Br Br Br Cl Br Br Br Br Br Br Br Cl Br Br Br Br, P-1, ×2, 31.10, +1.0
Cl Cl Cl Cl Sc Sc Fe Fe Br Br Br Br Br Br Br Br Br Br Br Br Br Br Br Br Br Br Br Br Br Br Br Br, P21/c, ×2, 31.07, +0.4
Cl Br Cl Cl Sc Sc Fe Fe Br Br Br Br Br Br Br Br Br Br Br Br Br Br Br Br Br Br Br Br Cl Br Br Br, ×8, 31.18, +2.3
Cl Cl Cl Br Sc Sc Fe Fe Br Br Br Br Br Cl Br Br Br Br Br Br Br Br Br Br Br Br Br Br Br Br Br Br, ×8, 31.08, +1.0
Cl Br Br Br Sc Fe Sc Fe Br Br Cl Br Br Br Br Br Br Br Br Cl Br Br Br Br Br Cl Br Br Br Br Br Br, ×8, 31.11, +1.6
Br Br Cl Br Sc Fe Fe Sc Br Br Br Br Br Br Br Br Br Br Br Br Br Br Cl Br Cl Br Cl Br Br Br Br Br, ×8, 31.09, +1.8
Cl Br Cl Br Sc Fe Sc Fe Br Br Br Br Br Br Br Cl Br Br Br Cl Br Br Br Br Br Br Br Br Br Br Br Br, ×8, 31.18, +2.4
Br Br Cl Br Sc Fe Sc Fe Br Br Br Br Cl Br Br Br Br Br Br Cl Br Br Br Br Br Cl Br Br Br Br Br Br, ×8, 31.11, +1.8
Br Cl Cl Br Sc Fe Fe Sc Br Br Br Br Br Br Br Br Br Br Cl Br Br Br Br Br Br Br Cl Br Br Br Br Br, ×8, 31.11, +2.1
Br Br Cl Cl Fe Sc Sc Fe Br Br Br Cl Br Br Br Br Br Br Br Br Br Br Br Br Br Br Br Cl Br Br Br Br, ×8, 31.10, +2.4
Br Br Br Br Fe Sc Sc Fe Br Br Br Br Br Cl Br Br Br Br Br Cl Br Br Br Br Br Br Cl Cl Br Br Br Br, ×8, 31.09, +2.5
Cl Br Cl Cl Sc Sc Fe Fe Br Br Cl Br Br Br Br Br Br Br Br Br Br Br Br Br Br Br Br Br Br Br Br Br, ×8, 31.07, +1.1
Cl Cl Cl Br Sc Sc Fe Fe Br Br Br Br Br Br Br Br Br Br Br Br Br Br Br Br Br Br Cl Br Br Br Br Br, ×8, 31.11, +2.3
Br Br Br Br Fe Fe Sc Sc Br Br Br Br Br Br Br Br Br Br Cl Cl Br Br Cl Br Br Br Br Cl Br Br Br Br, ×8, 31.07, +1.1
Cl Br Br Br Sc Fe Sc Fe Br Br Br Br Cl Br Br Br Br Br Cl Br Br Br Br Br Br Br Br Cl Br Br Br Br, ×8, 31.11, +2.6
Br Br Br Cl Fe Sc Fe Sc Br Br Br Br Br Br Br Br Br Br Cl Br Cl Br Br Br Br Br Cl Br Br Br Br Br, ×8, 31.18, +2.3
Br Br Br Br Fe Fe Sc Sc Br Br Br Br Br Br Br Br Br Br Br Br Br Br Br Cl Cl Br Cl Cl Br Br Br Br, ×8, 31.10, +1.7
Cl Cl Br Cl Sc Sc Fe Fe Br Br Br Br Br Br Br Br Br Br Cl Br Br Br Br Br Br Br Br Br Br Br Br Br, ×8, 31.10, +2.2
Cl Cl Br Br Sc Sc Fe Fe Br Br Br Cl Br Cl Br Br Br Br Br Br Br Br Br Br Br Br Br Br Br Br Br Br, ×8, 31.09, +1.6
Cl Cl Br Br Sc Sc Fe Fe Br Br Br Br Cl Br Br Br Br Br Cl Br Br Br Br Br Br Br Br Br Br Br Br Br, ×8, 31.10, +2.5
Cl Br Br Br Sc Fe Fe Sc Br Br Br Br Br Br Br Br Br Br Cl Cl Br Br Br Br Br Br Cl Br Br Br Br Br, ×8, 31.09, +1.8
Br Br Cl Cl Sc Fe Fe Sc Br Br Br Br Br Br Br Br Br Br Br Br Br Br Cl Br Br Br Cl Br Br Br Br Br, ×8, 31.11, +2.4
Br Br Cl Br Sc Fe Sc Fe Br Br Br Br Br Br Br Br Br Br Br Cl Br Br Br Br Br Cl Cl Br Br Br Br Br, ×8, 31.11, +2.6
Cl Br Br Br Sc Fe Sc Fe Br Br Br Br Br Br Br Br Br Br Cl Cl Br Br Br Cl Br Br Br Br Br Br Br Br, ×8, 31.09, +2.4
Br Cl Br Br Fe Sc Fe Sc Br Br Br Br Br Cl Br Br Br Br Cl Br Br Br Br Br Cl Br Br Br Br Br Br Br, ×4, 31.11, +1.6
Br Cl Br Cl Fe Sc Fe Sc Br Br Br Cl Br Br Br Br Br Br Br Br Br Br Br Br Cl Br Br Br Br Br Br Br, ×8, 31.11, +1.7
Cl Br Cl Cl Sc Sc Fe Fe Br Br Br Br Br Br Br Cl Br Br Br Br Br Br Br Br Br Br Br Br Br Br Br Br, ×8, 31.18, +2.3
Cl Br Br Cl Sc Sc Fe Fe Br Br Br Br Cl Cl Br Br Br Br Br Br Br Br Br Br Br Br Br Br Br Br Br Br, ×8, 31.10, +1.7
Cl Cl Cl Br Sc Fe Sc Fe Br Br Br Br Br Br Br Br Br Br Br Cl Br Br Br Br Br Br Br Br Br Br Br Br, ×8, 31.10, +2.0
Cl Br Cl Br Sc Fe Fe Sc Br Br Br Br Br Br Br Br Br Br Br Br Br Br Cl Br Cl Br Br Br Br Br Br Br, P-1, ×4, 31.10, +1.9
Br Br Br Br Sc Fe Fe Sc Br Br Br Br Cl Br Br Br Br Br Cl Cl Br Br Br Br Br Br Cl Br Br Br Br Br, ×8, 31.10, +2.5
Cl Br Cl Cl Sc Fe Sc Fe Br Br Cl Br Br Br Br Br Br Br Br Br Br Br Br Br Br Br Br Br Br Br Br Br, ×8, 31.08, +2.4
Cl Br Cl Br Sc Fe Sc Fe Br Br Br Br Cl Br Br Br Br Br Br Br Br Br Br Br Br Cl Br Br Br Br Br Br, ×8, 31.10, +1.7
Br Br Br Br Fe Fe Sc Sc Br Br Br Br Br Br Br Br Br Br Cl Br Br Br Cl Br Br Cl Cl Br Br Br Br Br, ×8, 31.10, +1.9
Br Br Cl Br Sc Fe Fe Sc Br Br Br Br Cl Br Br Br Br Br Cl Br Br Br Br Br Br Br Br Cl Br Br Br Br, ×8, 31.11, +2.6
Br Cl Br Cl Fe Sc Fe Sc Br Br Br Cl Br Cl Br Br Br Br Br Br Br Br Br Br Br Br Br Br Br Br Br Br, P-1, ×4, 31.09, +1.8
Br Br Br Cl Fe Sc Sc Fe Br Br Br Cl Br Br Br Br Br Br Br Br Br Br Br Br Br Cl Br Cl Br Br Br Br, ×8, 31.09, +1.6
Br Cl Br Cl Fe Sc Fe Sc Br Br Br Br Br Cl Br Br Br Br Cl Br Br Br Br Br Br Br Br Br Br Br Br Br, ×8, 31.11, +1.3
Br Br Br Br Fe Sc Sc Fe Br Br Br Cl Br Cl Br Br Br Br Br Br Br Br Br Br Br Cl Br Cl Br Br Br Br, ×8, 31.11, +2.4
Br Cl Br Br Fe Sc Sc Fe Cl Br Br Br Br Br Br Br Br Br Br Cl Br Br Br Br Br Br Br Cl Br Br Br Br, ×8, 31.17, +2.2
Cl Br Cl Br Sc Fe Sc Fe Br Br Br Br Br Br Br Br Br Br Br Cl Br Br Br Br Br Cl Br Br Br Br Br Br, ×8, 31.11, +1.3
Br Cl Br Cl Fe Sc Fe Sc Br Br Br Br Br Br Br Br Br Br Br Br Br Br Br Br Br Br Cl Cl Br Br Br Br, ×8, 31.11, +2.1
Br Br Br Cl Fe Sc Sc Fe Br Br Br Br Br Br Br Br Br Br Br Cl Br Br Cl Br Br Br Br Cl Br Br Br Br, ×8, 31.08, +2.6
Cl Br Cl Br Sc Fe Fe Sc Br Br Br Br Br Br Br Br Br Br Cl Br Br Br Br Br Br Cl Br Br Br Br Br Br, ×8, 31.09, +2.5
Br Br Br Cl Sc Sc Fe Fe Br Br Cl Cl Cl Br Br Br Br Br Br Br Br Br Br Br Br Br Br Br Br Br Br Br, ×8, 31.14, +2.5
Cl Br Br Br Sc Fe Sc Fe Br Br Br Br Br Br Br Br Br Br Br Cl Br Br Br Cl Br Br Br Cl Br Br Br Br, ×8, 31.09, +1.3
Br Br Cl Br Sc Fe Sc Fe Br Br Br Br Br Br Br Br Br Br Br Br Br Br Br Cl Br Cl Br Cl Br Br Br Br, ×8, 31.09, +1.7
Cl Br Cl Br Sc Fe Fe Sc Br Br Br Br Cl Br Br Br Br Br Br Br Br Br Cl Br Br Br Br Br Br Br Br Br, ×8, 31.09, +1.7
Cl Br Br Br Fe Fe Sc Sc Br Br Br Br Br Br Br Br Br Br Cl Cl Br Br Br Br Br Cl Br Br Br Br Br Br, ×8, 31.10, +2.5
Cl Br Cl Br Sc Fe Fe Sc Br Br Br Br Br Br Br Br Br Br Cl Br Br Br Br Cl Br Br Br Br Br Br Br Br, ×8, 31.10, +2.5

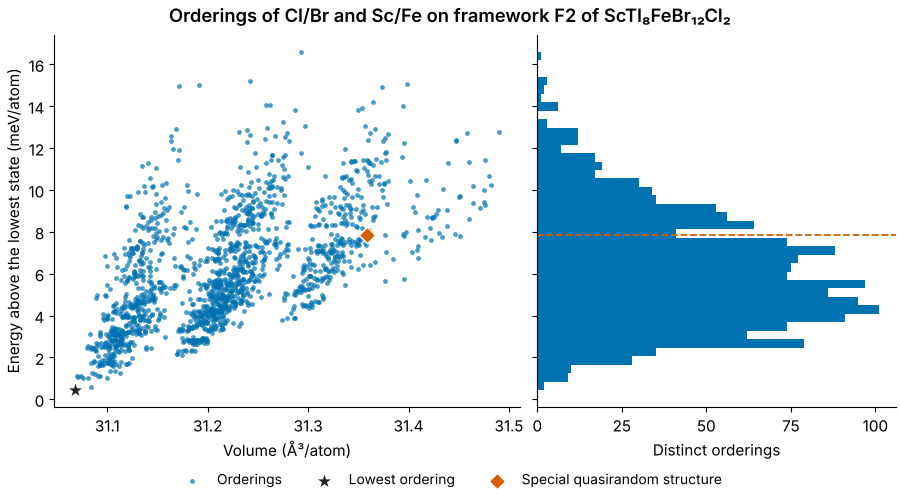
A sample of 1,570 orderings of Cl/Br and Sc/Fe in the 48-atom cell of framework F2, weighted towards low energies, lies from +0.4 to +16.6 meV/atom once relaxed. The special quasirandom structure lies at +7.9.
